# Absorption with the atoms in motion: Li5H2NO2, polymorph S26

The nominal charges in Li5H2NO2 are Li +1, H +1, N -3 and O -2.

## Absorption with the atoms in motion, of Li5H2NO2 in polymorph S26

Structure: S26 (P1), 60 atoms

Displacing a supercell's atoms lets light drive transitions that the static crystal forbids, by momentum or by symmetry, and it shifts and smears the allowed ones. So the independent-particle spectrum of the main supercell of 120 atoms, from the calculation of the gap against temperature, is compared at rest and as displaced for 300 K. Each is VASP's, in r²SCAN+rVV10 at the held density, on a 4×3×2 mesh of 12 distinct wave vectors, with Gaussians of 0.1 eV. It is used up to 8.11 eV, within which the empty bands cover every transition. The density comes from one wave vector and the mesh need not have the crystal's symmetry, so directions that should be alike can differ a little.

### At rest

The least gap on the mesh is 4.1056 eV. VASP printed these diagonal components:

```
  frequency dependent IMAGINARY DIELECTRIC FUNCTION (independent particle, no local field effects) density-density
     E(ev)      X         Y         Z
    3.000000    0.000000    0.000000    0.000000
    3.100000    0.000000    0.000000    0.000000
    3.200000    0.000000    0.000000    0.000000
    3.300000    0.000000    0.000000    0.000000
    3.400000    0.000000    0.000000    0.000000
    3.500000    0.000000    0.000000    0.000000
    3.600000    0.000000    0.000000    0.000000
    3.700000    0.000000    0.000000    0.000000
    3.800000    0.000001    0.000023    0.000000
    3.900000    0.000104    0.003947    0.000073
    4.000000    0.002434    0.092520    0.001700
    4.100000    0.008655    0.295167    0.006506
    4.200000    0.025770    0.146849    0.044196
    4.300000    0.080565    0.185780    0.216759
    4.400000    0.069638    0.283309    0.208969
    4.500000    0.070773    0.262312    0.187196
    4.600000    0.078209    0.283642    0.171651
    4.700000    0.071407    0.214846    0.215798
    4.800000    0.063012    0.092923    0.329340
    4.900000    0.091132    0.200403    0.232756
    5.000000    0.121543    0.323593    0.163368
    5.100000    0.134969    0.417802    0.177679
    5.200000    0.271012    0.576370    0.284618
    5.300000    0.316723    0.528410    0.272039
    5.400000    0.239873    0.427579    0.279363
    5.500000    0.370914    0.383443    0.311479
    5.600000    0.375612    0.351643    0.266992
    5.700000    0.332020    0.319774    0.346843
    5.800000    0.291488    0.349531    0.517528
    5.900000    0.386115    0.422856    0.593148
    6.000000    0.423532    0.653651    0.604791
    6.100000    0.466150    0.763720    0.651075
    6.200000    0.477941    0.619810    0.711807
    6.300000    0.479978    0.660892    0.793859
    6.400000    0.479637    0.816824    0.829216
    6.500000    0.618546    0.939643    0.978771
    6.600000    0.820544    1.076519    1.134200
    6.700000    0.959724    1.108469    1.383282
    6.800000    1.172296    1.315019    1.683864
    6.900000    1.419090    1.535146    1.787380
    7.000000    1.462898    1.619258    1.834230
    7.100000    1.916278    1.914265    1.994390
    7.200000    2.459511    2.436626    2.284374
    7.300000    2.440324    2.799635    2.529481
    7.400000    2.589605    3.289356    2.583842
    7.500000    2.869684    3.527330    2.892670
    7.600000    2.936209    3.625039    3.286001
    7.700000    2.890923    3.176681    3.490746
    7.800000    3.167479    3.182652    3.598312
    7.900000    3.412334    3.184098    3.594848
    8.000000    3.552473    3.276095    3.747196
    8.100000    3.283680    3.286190    3.731564
```

### At 300 K, pattern 1, forward

The least gap on the mesh is 3.4220 eV. VASP printed these diagonal components:

```
  frequency dependent IMAGINARY DIELECTRIC FUNCTION (independent particle, no local field effects) density-density
     E(ev)      X         Y         Z
    3.000000    0.000000    0.000000    0.000000
    3.100000    0.000000    0.000005    0.000000
    3.200000    0.000020    0.001155    0.000079
    3.300000    0.001221    0.037802    0.002773
    3.400000    0.017238    0.169866    0.019636
    3.500000    0.047190    0.141628    0.080957
    3.600000    0.042814    0.185017    0.179597
    3.700000    0.073554    0.242757    0.177462
    3.800000    0.088178    0.255633    0.169596
    3.900000    0.080701    0.187855    0.181326
    4.000000    0.085717    0.110855    0.204219
    4.100000    0.068626    0.115573    0.211457
    4.200000    0.066970    0.150270    0.165811
    4.300000    0.084305    0.222672    0.154972
    4.400000    0.090868    0.334556    0.199411
    4.500000    0.083785    0.392604    0.223782
    4.600000    0.118153    0.445414    0.221204
    4.700000    0.139921    0.441993    0.239082
    4.800000    0.168061    0.443756    0.290861
    4.900000    0.262502    0.478983    0.370738
    5.000000    0.329444    0.484708    0.402175
    5.100000    0.378814    0.478829    0.420443
    5.200000    0.357703    0.415465    0.432411
    5.300000    0.362421    0.437249    0.457996
    5.400000    0.389120    0.437260    0.535761
    5.500000    0.390216    0.463763    0.583513
    5.600000    0.391032    0.516672    0.587774
    5.700000    0.399115    0.521955    0.640604
    5.800000    0.419497    0.541436    0.720361
    5.900000    0.469526    0.602352    0.824408
    6.000000    0.500151    0.657885    0.934050
    6.100000    0.531025    0.731474    0.968785
    6.200000    0.599911    0.855053    1.000969
    6.300000    0.737798    0.959581    1.142813
    6.400000    0.915148    1.045236    1.296547
    6.500000    1.067894    1.172224    1.481308
    6.600000    1.243733    1.281784    1.722643
    6.700000    1.440121    1.439356    1.892938
    6.800000    1.641169    1.593153    2.235630
    6.900000    1.806799    1.725833    2.429417
    7.000000    2.018119    2.015237    2.335499
    7.100000    2.270564    2.355199    2.203938
    7.200000    2.356586    2.560094    2.339906
    7.300000    2.474613    2.631865    2.549120
    7.400000    2.582359    2.889371    2.673209
    7.500000    2.580377    2.957760    2.802379
    7.600000    2.738480    2.826895    2.923657
    7.700000    2.908627    2.837436    2.959247
    7.800000    3.058139    3.023617    3.016263
    7.900000    3.217893    3.254264    3.071276
    8.000000    3.282198    3.488711    3.168883
    8.100000    3.402549    3.503352    3.391551
```

### At 300 K, pattern 1, reversed

The least gap on the mesh is 3.7585 eV. VASP printed these diagonal components:

```
  frequency dependent IMAGINARY DIELECTRIC FUNCTION (independent particle, no local field effects) density-density
     E(ev)      X         Y         Z
    3.000000    0.000000    0.000000    0.000000
    3.100000    0.000000    0.000000    0.000000
    3.200000    0.000000    0.000000    0.000000
    3.300000    0.000000    0.000000    0.000000
    3.400000    0.000000    0.000001    0.000000
    3.500000    0.000004    0.000265    0.000000
    3.600000    0.000240    0.017948    0.000029
    3.700000    0.002221    0.165818    0.000281
    3.800000    0.003206    0.222001    0.000388
    3.900000    0.004383    0.161663    0.000379
    4.000000    0.008795    0.193732    0.008664
    4.100000    0.038433    0.212124    0.064331
    4.200000    0.084565    0.260058    0.119307
    4.300000    0.091375    0.195083    0.172695
    4.400000    0.130307    0.184224    0.227732
    4.500000    0.166650    0.176644    0.272915
    4.600000    0.164020    0.202985    0.251156
    4.700000    0.244945    0.378473    0.296845
    4.800000    0.299664    0.428510    0.298729
    4.900000    0.335024    0.450466    0.318761
    5.000000    0.430074    0.562344    0.430145
    5.100000    0.434896    0.574364    0.518274
    5.200000    0.429432    0.525736    0.507236
    5.300000    0.392638    0.502847    0.425588
    5.400000    0.306229    0.454129    0.390422
    5.500000    0.332915    0.517161    0.466822
    5.600000    0.412430    0.590009    0.500080
    5.700000    0.465772    0.545923    0.554211
    5.800000    0.527628    0.638742    0.629198
    5.900000    0.578812    0.796061    0.698811
    6.000000    0.699071    0.869907    0.847931
    6.100000    0.844624    0.907767    0.963918
    6.200000    0.930702    0.962964    1.067457
    6.300000    1.018082    1.088239    1.164994
    6.400000    1.138224    1.216213    1.322994
    6.500000    1.299019    1.338671    1.476706
    6.600000    1.463338    1.377353    1.635395
    6.700000    1.612474    1.501887    1.783399
    6.800000    1.775746    1.732363    1.978562
    6.900000    2.027920    1.972652    2.246908
    7.000000    2.265851    2.231622    2.463820
    7.100000    2.417688    2.439999    2.612876
    7.200000    2.532045    2.768579    2.795316
    7.300000    2.792504    3.105341    2.992076
    7.400000    3.027815    3.330387    3.234403
    7.500000    3.174671    3.406955    3.360432
    7.600000    3.302170    3.557890    3.389919
    7.700000    3.440817    3.709419    3.493516
    7.800000    3.562771    3.732536    3.518947
    7.900000    3.708237    3.646034    3.556079
    8.000000    3.601211    3.456862    3.436522
    8.100000    3.428452    3.361067    3.352587
```

### At 300 K, pattern 2, forward

The least gap on the mesh is 4.0611 eV. VASP printed these diagonal components:

```
  frequency dependent IMAGINARY DIELECTRIC FUNCTION (independent particle, no local field effects) density-density
     E(ev)      X         Y         Z
    3.000000    0.000000    0.000000    0.000000
    3.100000    0.000000    0.000000    0.000000
    3.200000    0.000000    0.000000    0.000000
    3.300000    0.000000    0.000000    0.000000
    3.400000    0.000000    0.000000    0.000000
    3.500000    0.000000    0.000000    0.000000
    3.600000    0.000000    0.000000    0.000000
    3.700000    0.000000    0.000000    0.000000
    3.800000    0.000018    0.000004    0.000001
    3.900000    0.002591    0.000625    0.000174
    4.000000    0.052372    0.012624    0.003475
    4.100000    0.148210    0.041474    0.010121
    4.200000    0.101891    0.124260    0.019810
    4.300000    0.097640    0.265924    0.118924
    4.400000    0.131223    0.223361    0.227634
    4.500000    0.244234    0.451206    0.234999
    4.600000    0.200801    0.461540    0.261913
    4.700000    0.120594    0.368559    0.294655
    4.800000    0.180181    0.377353    0.385113
    4.900000    0.231177    0.326564    0.312923
    5.000000    0.223492    0.261921    0.283271
    5.100000    0.279519    0.318298    0.310654
    5.200000    0.300597    0.409759    0.318119
    5.300000    0.270661    0.373384    0.287808
    5.400000    0.237567    0.345918    0.334832
    5.500000    0.248272    0.347398    0.390641
    5.600000    0.293471    0.384155    0.442654
    5.700000    0.310149    0.464586    0.521443
    5.800000    0.344132    0.570627    0.613945
    5.900000    0.427522    0.663517    0.721088
    6.000000    0.534558    0.706014    0.831939
    6.100000    0.626393    0.805547    0.898639
    6.200000    0.701319    0.934972    0.997540
    6.300000    0.776923    1.026499    1.083398
    6.400000    0.888041    1.063155    1.203323
    6.500000    1.037485    1.117576    1.312252
    6.600000    1.157669    1.249077    1.473698
    6.700000    1.344468    1.439504    1.640854
    6.800000    1.537336    1.611193    1.811672
    6.900000    1.850644    1.833942    2.034944
    7.000000    2.076948    2.064774    2.191821
    7.100000    2.213082    2.252982    2.498525
    7.200000    2.417500    2.535698    2.694301
    7.300000    2.624627    2.876642    2.786685
    7.400000    2.896477    3.154227    2.860645
    7.500000    3.116636    3.342075    3.127927
    7.600000    3.277286    3.548001    3.412279
    7.700000    3.336174    3.630208    3.458211
    7.800000    3.303019    3.595060    3.434710
    7.900000    3.212257    3.492134    3.390155
    8.000000    3.219559    3.461426    3.392979
    8.100000    3.276102    3.403006    3.404034
```

### At 300 K, pattern 2, reversed

The least gap on the mesh is 3.4704 eV. VASP printed these diagonal components:

```
  frequency dependent IMAGINARY DIELECTRIC FUNCTION (independent particle, no local field effects) density-density
     E(ev)      X         Y         Z
    3.000000    0.000000    0.000000    0.000000
    3.100000    0.000000    0.000000    0.000000
    3.200000    0.000001    0.000150    0.000011
    3.300000    0.000095    0.013175    0.000963
    3.400000    0.003295    0.157632    0.011717
    3.500000    0.027166    0.266138    0.025922
    3.600000    0.054928    0.159376    0.062972
    3.700000    0.059812    0.290630    0.144927
    3.800000    0.070082    0.296133    0.218855
    3.900000    0.077879    0.310933    0.195046
    4.000000    0.091151    0.245681    0.203058
    4.100000    0.103409    0.130933    0.243707
    4.200000    0.097060    0.136470    0.262994
    4.300000    0.119420    0.217023    0.327667
    4.400000    0.165516    0.319782    0.300781
    4.500000    0.202721    0.347975    0.315983
    4.600000    0.266142    0.321934    0.404634
    4.700000    0.286437    0.336428    0.424444
    4.800000    0.310063    0.393641    0.458982
    4.900000    0.343113    0.385813    0.505830
    5.000000    0.368494    0.353136    0.498720
    5.100000    0.396536    0.426707    0.498682
    5.200000    0.426059    0.500190    0.504845
    5.300000    0.452608    0.499402    0.524533
    5.400000    0.467601    0.537557    0.577528
    5.500000    0.459225    0.618112    0.658442
    5.600000    0.524506    0.713889    0.671498
    5.700000    0.558229    0.672564    0.760065
    5.800000    0.558068    0.664343    0.894654
    5.900000    0.629322    0.771323    0.946456
    6.000000    0.727118    0.862988    0.948180
    6.100000    0.834801    0.905864    0.999965
    6.200000    0.897210    1.016603    1.167830
    6.300000    0.943076    1.118547    1.385654
    6.400000    1.133456    1.298726    1.503438
    6.500000    1.347174    1.380645    1.625208
    6.600000    1.552679    1.443363    1.780054
    6.700000    1.649084    1.634704    1.929142
    6.800000    1.772651    1.866347    2.203290
    6.900000    2.073622    2.081128    2.432382
    7.000000    2.281141    2.365670    2.467495
    7.100000    2.416344    2.516578    2.542126
    7.200000    2.552000    2.601725    2.723225
    7.300000    2.674397    2.790186    3.009616
    7.400000    2.781061    2.966462    3.226648
    7.500000    2.960621    2.976157    3.355947
    7.600000    3.188453    3.143523    3.306734
    7.700000    3.256720    3.281146    3.273956
    7.800000    3.283676    3.315892    3.283367
    7.900000    3.411939    3.329828    3.340403
    8.000000    3.535488    3.384267    3.457386
    8.100000    3.471875    3.476677    3.567096
```

### The onset and the weight

VASP's data file has the same curves more finely. Averaged over the three directions, over steps of 0.02 eV, and over each pair of arrangements, they are:

```
E (eV), at rest, pattern 1, pattern 2
3.18 0.0000 0.0001 0.0000
3.20 0.0000 0.0002 0.0000
3.22 0.0000 0.0005 0.0001
3.24 0.0000 0.0011 0.0002
3.26 0.0000 0.0022 0.0005
3.28 0.0000 0.0041 0.0012
3.30 0.0000 0.0070 0.0024
3.32 0.0000 0.0112 0.0047
3.34 0.0000 0.0165 0.0083
3.36 0.0000 0.0226 0.0135
3.38 0.0000 0.0288 0.0205
3.40 0.0000 0.0344 0.0288
3.42 0.0000 0.0387 0.0375
3.44 0.0000 0.0414 0.0453
3.46 0.0000 0.0429 0.0509
3.48 0.0000 0.0438 0.0535
3.50 0.0000 0.0451 0.0531
3.52 0.0000 0.0476 0.0504
3.54 0.0000 0.0516 0.0468
3.56 0.0000 0.0572 0.0442
3.58 0.0000 0.0638 0.0438
3.60 0.0000 0.0709 0.0464
3.62 0.0000 0.0782 0.0519
3.64 0.0000 0.0856 0.0595
3.66 0.0000 0.0933 0.0679
3.68 0.0000 0.1017 0.0758
3.70 0.0000 0.1103 0.0824
3.72 0.0000 0.1184 0.0875
3.74 0.0000 0.1245 0.0911
3.76 0.0000 0.1276 0.0938
3.78 0.0000 0.1269 0.0959
3.80 0.0000 0.1230 0.0975
3.82 0.0000 0.1172 0.0986
3.84 0.0001 0.1111 0.0990
3.86 0.0002 0.1063 0.0988
3.88 0.0006 0.1035 0.0983
3.90 0.0014 0.1028 0.0979
3.92 0.0031 0.1033 0.0978
3.94 0.0063 0.1039 0.0981
3.96 0.0118 0.1040 0.0988
3.98 0.0203 0.1031 0.0999
4.00 0.0324 0.1020 0.1014
4.02 0.0478 0.1016 0.1036
4.04 0.0651 0.1028 0.1063
4.06 0.0820 0.1062 0.1091
4.08 0.0954 0.1117 0.1115
4.10 0.1030 0.1184 0.1129
4.12 0.1033 0.1254 0.1133
4.14 0.0972 0.1316 0.1133
4.16 0.0873 0.1363 0.1142
4.18 0.0778 0.1394 0.1174
4.20 0.0728 0.1411 0.1240
4.22 0.0757 0.1421 0.1344
4.24 0.0879 0.1432 0.1478
4.26 0.1085 0.1452 0.1628
4.28 0.1344 0.1486 0.1777
4.30 0.1608 0.1536 0.1909
4.32 0.1826 0.1603 0.2016
4.34 0.1963 0.1682 0.2097
4.36 0.2004 0.1769 0.2159
4.38 0.1961 0.1858 0.2215
4.40 0.1873 0.1945 0.2282
4.42 0.1779 0.2024 0.2373
4.44 0.1714 0.2090 0.2496
4.46 0.1691 0.2140 0.2650
4.48 0.1703 0.2174 0.2823
4.50 0.1734 0.2193 0.2993
4.52 0.1765 0.2203 0.3136
4.54 0.1784 0.2213 0.3230
4.56 0.1791 0.2234 0.3266
4.58 0.1787 0.2274 0.3249
4.60 0.1778 0.2340 0.3194
4.62 0.1764 0.2431 0.3123
4.64 0.1745 0.2543 0.3060
4.66 0.1721 0.2666 0.3021
4.68 0.1696 0.2788 0.3018
4.70 0.1674 0.2901 0.3054
4.72 0.1659 0.2996 0.3124
4.74 0.1651 0.3071 0.3219
4.76 0.1644 0.3127 0.3324
4.78 0.1633 0.3173 0.3425
4.80 0.1618 0.3217 0.3507
4.82 0.1604 0.3270 0.3563
4.84 0.1604 0.3341 0.3587
4.86 0.1626 0.3436 0.3582
4.88 0.1675 0.3556 0.3553
4.90 0.1748 0.3695 0.3509
4.92 0.1834 0.3845 0.3456
4.94 0.1915 0.3998 0.3402
4.96 0.1978 0.4144 0.3356
4.98 0.2014 0.4278 0.3325
5.00 0.2028 0.4397 0.3317
5.02 0.2034 0.4500 0.3338
5.04 0.2056 0.4582 0.3392
5.06 0.2121 0.4641 0.3479
5.08 0.2246 0.4673 0.3591
5.10 0.2439 0.4674 0.3717
5.12 0.2690 0.4649 0.3842
5.14 0.2978 0.4604 0.3951
5.16 0.3274 0.4549 0.4032
5.18 0.3547 0.4495 0.4081
5.20 0.3769 0.4447 0.4098
5.22 0.3918 0.4410 0.4089
5.24 0.3983 0.4380 0.4066
5.26 0.3963 0.4354 0.4040
5.28 0.3869 0.4327 0.4021
5.30 0.3722 0.4298 0.4015
5.32 0.3552 0.4264 0.4024
5.34 0.3388 0.4230 0.4048
5.36 0.3258 0.4200 0.4082
5.38 0.3179 0.4184 0.4123
5.40 0.3160 0.4190 0.4169
5.42 0.3198 0.4223 0.4221
5.44 0.3280 0.4285 0.4281
5.46 0.3383 0.4372 0.4354
5.48 0.3481 0.4478 0.4439
5.50 0.3550 0.4590 0.4537
5.52 0.3573 0.4700 0.4643
5.54 0.3547 0.4799 0.4752
5.56 0.3483 0.4882 0.4857
5.58 0.3399 0.4947 0.4957
5.60 0.3316 0.4996 0.5050
5.62 0.3253 0.5034 0.5137
5.64 0.3222 0.5067 0.5221
5.66 0.3227 0.5103 0.5304
5.68 0.3265 0.5150 0.5389
5.70 0.3330 0.5214 0.5479
5.72 0.3415 0.5297 0.5576
5.74 0.3514 0.5399 0.5683
5.76 0.3621 0.5518 0.5802
5.78 0.3737 0.5651 0.5933
5.80 0.3863 0.5795 0.6077
5.82 0.4001 0.5948 0.6233
5.84 0.4153 0.6106 0.6400
5.86 0.4318 0.6271 0.6574
5.88 0.4494 0.6442 0.6753
5.90 0.4674 0.6617 0.6932
5.92 0.4855 0.6796 0.7105
5.94 0.5036 0.6978 0.7269
5.96 0.5219 0.7160 0.7419
5.98 0.5409 0.7340 0.7556
6.00 0.5607 0.7514 0.7685
6.02 0.5805 0.7681 0.7811
6.04 0.5990 0.7837 0.7944
6.06 0.6140 0.7981 0.8092
6.08 0.6235 0.8116 0.8262
6.10 0.6266 0.8246 0.8453
6.12 0.6240 0.8377 0.8661
6.14 0.6176 0.8516 0.8879
6.16 0.6104 0.8669 0.9099
6.18 0.6050 0.8840 0.9316
6.20 0.6035 0.9030 0.9525
6.22 0.6064 0.9237 0.9730
6.24 0.6132 0.9459 0.9931
6.26 0.6228 0.9692 1.0133
6.28 0.6337 0.9935 1.0341
6.30 0.6449 1.0186 1.0558
6.32 0.6559 1.0445 1.0787
6.34 0.6670 1.0711 1.1030
6.36 0.6788 1.0985 1.1286
6.38 0.6923 1.1268 1.1550
6.40 0.7088 1.1558 1.1817
6.42 0.7289 1.1855 1.2078
6.44 0.7530 1.2157 1.2330
6.46 0.7810 1.2460 1.2570
6.48 0.8122 1.2762 1.2803
6.50 0.8457 1.3059 1.3035
6.52 0.8804 1.3354 1.3275
6.54 0.9151 1.3648 1.3533
6.56 0.9486 1.3943 1.3812
6.58 0.9805 1.4241 1.4112
6.60 1.0103 1.4540 1.4428
6.62 1.0382 1.4839 1.4754
6.64 1.0648 1.5139 1.5082
6.66 1.0912 1.5446 1.5409
6.68 1.1192 1.5769 1.5735
6.70 1.1508 1.6119 1.6064
6.72 1.1880 1.6503 1.6402
6.74 1.2317 1.6920 1.6758
6.76 1.2816 1.7361 1.7141
6.78 1.3355 1.7812 1.7556
6.80 1.3902 1.8260 1.8006
6.82 1.4423 1.8696 1.8487
6.84 1.4887 1.9119 1.8990
6.86 1.5274 1.9532 1.9505
6.88 1.5578 1.9941 2.0017
6.90 1.5801 2.0349 2.0509
6.92 1.5954 2.0753 2.0969
6.94 1.6056 2.1148 2.1388
6.96 1.6135 2.1525 2.1763
6.98 1.6232 2.1881 2.2101
7.00 1.6395 2.2216 2.2413
7.02 1.6674 2.2536 2.2715
7.04 1.7108 2.2850 2.3024
7.06 1.7719 2.3167 2.3352
7.08 1.8501 2.3494 2.3701
7.10 1.9422 2.3835 2.4066
7.12 2.0424 2.4185 2.4439
7.14 2.1439 2.4542 2.4807
7.16 2.2395 2.4895 2.5167
7.18 2.3235 2.5243 2.5520
7.20 2.3925 2.5588 2.5875
7.22 2.4465 2.5938 2.6243
7.24 2.4882 2.6306 2.6635
7.26 2.5226 2.6702 2.7053
7.28 2.5552 2.7128 2.7491
7.30 2.5901 2.7576 2.7936
7.32 2.6296 2.8031 2.8370
7.34 2.6738 2.8473 2.8779
7.36 2.7214 2.8883 2.9153
7.38 2.7708 2.9248 2.9493
7.40 2.8210 2.9559 2.9809
7.42 2.8720 2.9816 3.0114
7.44 2.9247 3.0023 3.0424
7.46 2.9798 3.0192 3.0750
7.48 3.0375 3.0337 3.1099
7.50 3.0965 3.0471 3.1466
7.52 3.1536 3.0605 3.1843
7.54 3.2049 3.0746 3.2213
7.56 3.2457 3.0895 3.2559
7.58 3.2720 3.1057 3.2866
7.60 3.2813 3.1233 3.3124
7.62 3.2741 3.1424 3.3330
7.64 3.2536 3.1630 3.3487
7.66 3.2266 3.1841 3.3600
7.68 3.2017 3.2050 3.3678
7.70 3.1872 3.2247 3.3726
7.72 3.1887 3.2433 3.3749
7.74 3.2076 3.2611 3.3753
7.76 3.2401 3.2792 3.3742
7.78 3.2789 3.2983 3.3720
7.80 3.3156 3.3188 3.3693
7.82 3.3438 3.3400 3.3664
7.84 3.3620 3.3609 3.3638
7.86 3.3729 3.3801 3.3618
7.88 3.3827 3.3964 3.3613
7.90 3.3976 3.4087 3.3630
7.92 3.4208 3.4163 3.3675
7.94 3.4510 3.4191 3.3753
7.96 3.4828 3.4174 3.3855
7.98 3.5093 3.4123 3.3971
8.00 3.5243 3.4058 3.4084
8.02 3.5252 3.4000 3.4179
8.04 3.5128 3.3969 3.4248
8.06 3.4908 3.3972 3.4292
8.08 3.4636 3.4009 3.4316
```

Each is summed from zero, a row standing for 0.01 eV on either side, and the table gives the photon energy by which the area reaches each value. Areas are used since the mesh leaves spikes in the curve itself.

| Area under ε₂ from zero (eV) | Reached at rest by (eV) | At 300 K, pattern 1 (eV) | At 300 K, pattern 2 (eV) | Shift (meV) |
| --- | --- | --- | --- | --- |
| 0.01 | 4.116 | 3.571 | 3.587 | −537 ± 8 |
| 0.03 | 4.313 | 3.775 | 3.839 | −506 ± 32 |
| 0.1 | 4.704 | 4.344 | 4.378 | −343 ± 17 |
| 0.3 | 5.471 | 5.033 | 5.013 | −448 ± 10 |
| 1 | 6.668 | 6.245 | 6.240 | −426 ± 2 |
| 3 | 7.599 | 7.337 | 7.330 | −266 ± 3 |

The area in each window, in eV, shows how the motion changes the absorption there.

| Window (eV) | At rest | At 300 K |
| --- | --- | --- |
| 3.0 to 3.5 | 0.0000 | 0.0061 ± 0.0002 |
| 3.5 to 4.0 | 0.0012 | 0.0441 ± 0.0041 |
| 4.0 to 4.5 | 0.0631 | 0.0809 ± 0.0041 |
| 4.5 to 5.0 | 0.0872 | 0.1595 ± 0.0054 |
| 5.0 to 5.5 | 0.1586 | 0.2099 ± 0.0111 |
| 5.5 to 6.0 | 0.1970 | 0.2915 ± 0.0050 |
| 6.0 to 6.5 | 0.3281 | 0.4996 ± 0.0071 |
| 6.5 to 7.0 | 0.6381 | 0.8680 ± 0.0010 |
| 7.0 to 7.5 | 1.2097 | 1.3378 ± 0.0081 |
| 7.5 to 8.0 | 1.6513 | 1.6508 ± 0.0198 |

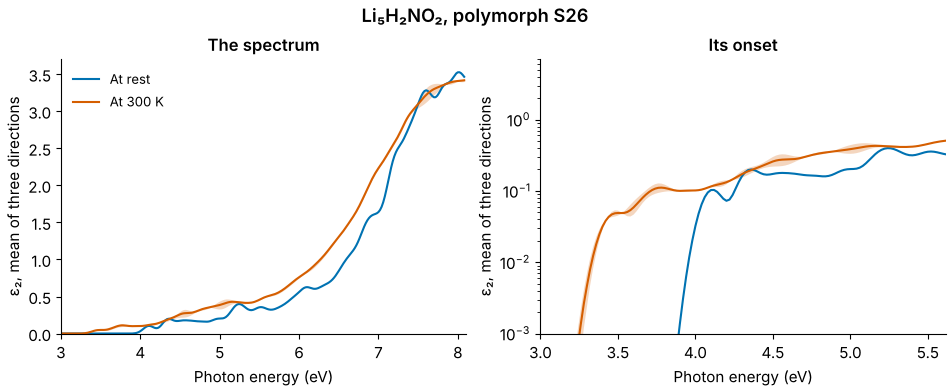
The imaginary part of the permittivity in a supercell of 120 atoms, at rest and displaced as at 300 K, on a linear and a logarithmic scale. The shading spans the two pairs of arrangements. Both curves have the same Gaussian smearing of 0.1 eV.

### Limits

The mesh's least gap at rest is 4.11 eV, against 4.01 eV at the wave vectors where the gap's shift is followed. A mesh this coarse can leave false peaks in either curve, and no finer one was tried.

The smallest areas can follow the smearing's tail and each arrangement's outermost levels, whose least gaps on the mesh are 3.42, 3.76, 4.06 and 3.47 eV. Those depend on the supercell's size, so these shifts aren't the gap's.

These arrangements are among those used for the gap against temperature, so agreement with its shifts is no independent check.

Electrons and holes don't interact, the gap is that of r²SCAN+rVV10, and spin–orbit coupling, thermal expansion and polar waves longer than the supercell are left out.

The bars are half the difference between two pairs of arrangements, and at least one in the last digit. They cover sampling alone, and two pairs can agree by chance.

The displacements are those of PET-MAD's harmonic phonons, and DFT's restoring work on them is 1.20 times the harmonic one.

### Wall time and hardware

VASP, r²SCAN+rVV10, self-consistent density and optical spectrum of a supercell of 120 atoms: 10 min of wall time in one run, on 60 virtual x86-64 CPUs of shared hosts, with one rank on each or on every other one
VASP, r²SCAN+rVV10, self-consistent density and optical spectrum of a supercell of 120 atoms: a median of 25.5 min of wall time each (13 to 31 over 4 runs, to the nearest minute), on 16 virtual x86-64 CPUs of shared hosts
